# Field gradients at the nuclei: Ag4B2OF8, polymorph S38

The nominal charges in Ag4B2OF8 are Ag +1, B +3, O -2 and F -1.

A nucleus with a spin above 1/2 isn't spherical, so its energy depends on its direction in the gradient of the electric field at its site. That gradient is a traceless tensor, zero at a cubic site, and comes mostly from the atom's own p and d electrons close to the nucleus. It is therefore a sensitive mark of how a site is bonded. Its principal values are ordered so that |Vxx| ≤ |Vyy| ≤ |Vzz|, and it is described by Vzz and the asymmetry η = |Vxx − Vyy|/|Vzz|. The sign of Vzz means little where η is near 1.

VASP finds the tensor from the all-electron density that the PAW method rebuilds inside each atom. The structures are held as they were relaxed in r²SCAN+rVV10, and the dispersion term, which hardly touches the density, is left out here. Each run is made in r²SCAN and again in LAK, a meta-GGA of another design, and the difference is the error bar. Each functional has its own zero of total energy, so the two energies can't be compared. The bar shows how far a value hangs on the functional, and leaves out the error of the structure, vibrations and spin–orbit coupling. Like atoms' values are averaged. A gradient under 0.005×10²¹ V/m² is within the numerical noise, and gets no η or coupling.

The coupling C_Q = eQVzz/h sets the levels of H = h C_Q [3Iz² − I(I + 1) + η(Ix² − Iy²)]/(4I(2I − 1)), whose transitions in no magnetic field are the lines of quadrupole resonance. Nuclear constants, which are inputs: ¹¹B, spin 3/2, Q = 40.59 mb; ¹⁷O, spin 5/2, Q = -25.6 mb. The usual NMR nuclei of F, Ag have no quadrupole moment, so their gradients split no NMR line.

Polymorph S38 has the space group P1 and 30 atoms in its cell. Within 0.1 Å S38 has the symmetry P-1, so small splittings between sites which that makes alike may be left over from the relaxation.

For reference, AgBF4 and Ag2O are relaxed in the same way and put through the same calculation. They made up the lowest mixture of competing phases at 0 K in the learned potential of the structure search. DFT may favour another mixture, so a sample that split could hold other phases, with other spectra.

## Ag4B2OF8, polymorph S38

Within 0.02 Å its space group is P1, and its cell of 30 atoms has these vectors in Å, which fix x, y and z: a₁ = (6.6767, -0.1290, 0.0025); a₂ = (-2.8177, 6.0459, -0.0905); a₃ = (-0.9931, -1.5295, 9.2028). Each atom's number in VASP's tables for this cell (a supercell has its own), its site and its fractional coordinates are:

```
  1 B1    0.79210 0.00526 0.65812
  2 B2    0.98632 0.68947 0.34758
  3 B3    0.13653 0.35500 0.64082
  4 B4    0.33059 0.03945 0.33043
  5 O1    0.94026 0.15026 0.57601
  6 O2    0.18258 0.89418 0.41253
  7 F1    0.53962 0.19115 0.41991
  8 F2    0.29277 0.41621 0.54397
  9 F3    0.83000 0.62820 0.44445
 10 F4    0.58340 0.85328 0.56846
 11 F5    0.76289 0.56415 0.90913
 12 F6    0.80214 0.10253 0.09066
 13 F7    0.87377 0.71331 0.21685
 14 F8    0.74449 0.12675 0.77426
 15 F9    0.37764 0.91814 0.21378
 16 F10   0.24901 0.33129 0.77158
 17 F11   0.87997 0.87168 0.72338
 18 F12   0.03836 0.50838 0.30832
 19 F13   0.08437 0.53594 0.67997
 20 F14   0.24259 0.17332 0.26562
 21 F15   0.31929 0.93992 0.89743
 22 F16   0.35850 0.47844 0.07963
 23 Ag1   0.53775 0.75262 0.92611
 24 Ag2   0.58156 0.28885 0.06221
 25 Ag3   0.05838 0.51674 0.99366
 26 Ag4   0.05903 0.01685 0.99531
 27 Ag5   0.28191 0.96134 0.65792
 28 Ag6   0.46536 0.61395 0.32702
 29 Ag7   0.65786 0.43182 0.66131
 30 Ag8   0.84050 0.08358 0.33060
```

| Site | Atoms in the cell | Neighbours (within 1.2 times either atom's nearest, as they are or scaled by covalent radii, with no atom but hydrogen between; a cation among anions lists only those) |
| --- | --- | --- |
| B1 | 1 | 1 O at 1.41 Å; 3 F at 1.41–1.43 Å |
| B2 | 1 | 3 F at 1.41–1.43 Å; 1 O at 1.42 Å |
| B3 | 1 | 3 F at 1.41–1.43 Å; 1 O at 1.42 Å |
| B4 | 1 | 1 O at 1.41 Å; 3 F at 1.41–1.43 Å |
| O1 | 1 | 2 B at 1.41–1.42 Å; 1 Ag at 2.26 Å |
| O2 | 1 | 2 B at 1.41–1.42 Å; 1 Ag at 2.26 Å |
| F1 | 1 | 1 B at 1.41 Å; 2 Ag at 2.45–2.59 Å |
| F2 | 1 | 1 B at 1.41 Å; 2 Ag at 2.52–2.64 Å |
| F3 | 1 | 1 B at 1.41 Å; 2 Ag at 2.52–2.64 Å |
| F4 | 1 | 1 B at 1.41 Å; 2 Ag at 2.45–2.60 Å |
| F5 | 1 | 4 Ag at 2.22–2.43 Å |
| F6 | 1 | 4 Ag at 2.26–2.43 Å |
| F7 | 1 | 1 B at 1.43 Å; 2 Ag at 2.68–2.74 Å |
| F8 | 1 | 1 B at 1.43 Å; 1 Ag at 2.65 Å |
| F9 | 1 | 1 B at 1.43 Å; 1 Ag at 2.65 Å |
| F10 | 1 | 1 B at 1.43 Å; 2 Ag at 2.68–2.73 Å |
| F11 | 1 | 1 B at 1.42 Å; 3 Ag at 2.58–2.64 Å |
| F12 | 1 | 1 B at 1.42 Å; 2 Ag at 2.59–2.60 Å |
| F13 | 1 | 1 B at 1.42 Å; 2 Ag at 2.60 Å |
| F14 | 1 | 1 B at 1.42 Å; 3 Ag at 2.58–2.64 Å |
| F15 | 1 | 4 Ag at 2.26–2.43 Å |
| F16 | 1 | 4 Ag at 2.21–2.43 Å |
| Ag1 | 1 | 5 F at 2.32–2.73 Å |
| Ag2 | 1 | 5 F at 2.32–2.74 Å |
| Ag3 | 1 | 2 F at 2.21 Å |
| Ag4 | 1 | 4 F at 2.26–2.58 Å |
| Ag5 | 1 | 5 F at 2.26–2.68 Å; 1 O at 2.26 Å |
| Ag6 | 1 | 7 F at 2.31–2.65 Å |
| Ag7 | 1 | 7 F at 2.31–2.65 Å |
| Ag8 | 1 | 5 F at 2.26–2.68 Å; 1 O at 2.26 Å |

The main run is in r²SCAN, on a 4×4×3 mesh of k-points. Its settings, its last cycles and its gradients are:

```
ENCUT = 600
LASPH = True
EDIFF = 6e-06
ISMEAR = 0
SIGMA = 0.03
METAGGA = R2SCAN
LEFG = True

       N       E                     dE             d eps       ncg     rms          rms(c)
DAV:   7    -0.306133905425E+03    0.27058E-04   -0.14226E-04 12216   0.140E-01    0.184E-02
DAV:   8    -0.306133916375E+03   -0.10950E-04   -0.94484E-05 11848   0.630E-02    0.119E-02
DAV:   9    -0.306133918416E+03   -0.20412E-05   -0.15908E-05  7016   0.392E-02
   1 F= -.30613392E+03 E0= -.30613392E+03  d E =-.395011E-26

Electric field gradients (V/A^2)
---------------------------------------------------------------------
 ion       V_xx      V_yy      V_zz      V_xy      V_xz      V_yz
---------------------------------------------------------------------
   1       1.107    -2.789     1.682    -4.293     2.717     4.541
   2       0.363    -3.845     3.482    -4.128    -0.897    -3.410
   3       0.350    -3.841     3.491    -4.120    -0.884    -3.393
   4       1.111    -2.798     1.687    -4.284     2.703     4.548
   5     -43.134    35.187     7.947    82.951    -0.980    -6.956
   6     -43.343    35.390     7.953    82.937    -0.978    -6.814
   7      12.199   -26.900    14.701    67.374    66.679    80.075
   8      48.282   -62.008    13.726    51.524   -86.975   -58.700
   9      48.208   -62.089    13.881    51.438   -87.172   -58.821
  10      11.329   -26.584    15.255    67.228    66.654    80.328
  11      32.443   -26.126    -6.317   -28.692    27.239    -4.246
  12      18.639   -23.595     4.955   -31.315   -17.432    -2.607
  13     -15.886   -56.400    72.286   -26.792    81.774   -36.710
  14      -3.906   -38.703    42.608   -49.415   -78.307    58.923
  15      -4.591   -38.978    43.570   -49.257   -78.392    58.124
  16     -15.930   -56.466    72.395   -26.836    81.660   -35.822
  17      10.825    20.872   -31.697   -81.620    59.544   -53.606
  18      20.473    46.218   -66.691   -95.157   -36.621    34.770
  19      20.862    45.940   -66.802   -95.207   -36.531    34.457
  20      11.485    20.848   -32.334   -81.707    59.535   -52.862
  21      19.201   -24.730     5.529   -30.441   -17.875    -2.879
  22      33.645   -27.862    -5.783   -27.789    27.675    -3.763
  23     -26.590   -29.369    55.959    37.150    -8.934    -0.789
  24     -26.755   -29.152    55.908    37.004    -8.117    -1.575
  25     -83.846    51.598    32.248    30.591   -55.090    15.915
  26     -66.610    61.307     5.303    16.594    44.744   -34.285
  27      32.174    76.483  -108.658    18.794    -1.895    15.594
  28      16.043    40.069   -56.112    -0.849   -12.671   -20.118
  29      16.085    39.873   -55.959    -0.938   -12.439   -19.254
  30      31.624    76.714  -108.338    18.635    -1.963    15.271
```

For an error bar it is repeated in LAK, on a 4×4×3 mesh of k-points. Its settings, its last cycles and its gradients are:

```
ENCUT = 600
LASPH = True
EDIFF = 6e-06
ISMEAR = 0
SIGMA = 0.03
METAGGA = LAK
LEFG = True

       N       E                     dE             d eps       ncg     rms          rms(c)
DAV:   7     0.108276181577E+03   -0.24187E-04   -0.19808E-04 11248   0.119E-01    0.202E-02
DAV:   8     0.108276160332E+03   -0.21245E-04   -0.81570E-05 13112   0.700E-02    0.889E-03
DAV:   9     0.108276156258E+03   -0.40748E-05   -0.35025E-05  8776   0.517E-02
   1 F= 0.10827616E+03 E0= 0.10827616E+03  d E =-.111965E-29

Electric field gradients (V/A^2)
---------------------------------------------------------------------
 ion       V_xx      V_yy      V_zz      V_xy      V_xz      V_yz
---------------------------------------------------------------------
   1       1.116    -2.910     1.794    -4.416     2.772     4.672
   2       0.394    -4.006     3.611    -4.272    -0.936    -3.481
   3       0.378    -4.002     3.624    -4.267    -0.921    -3.461
   4       1.124    -2.920     1.797    -4.403     2.759     4.679
   5     -41.633    36.863     4.770    83.203    -1.662    -6.974
   6     -41.909    37.086     4.823    83.186    -1.631    -6.830
   7      12.028   -25.399    13.371    67.443    66.957    78.034
   8      46.451   -60.206    13.755    50.910   -87.049   -57.492
   9      46.370   -60.301    13.931    50.837   -87.221   -57.591
  10      11.236   -25.081    13.845    67.285    66.941    78.298
  11      29.903   -23.528    -6.376   -25.354    24.640    -2.805
  12      16.642   -20.533     3.892   -27.815   -16.046    -3.033
  13     -15.984   -56.376    72.361   -26.367    81.411   -37.710
  14      -4.078   -38.655    42.732   -48.695   -78.072    59.301
  15      -4.801   -38.991    43.792   -48.521   -78.154    58.633
  16     -16.030   -56.466    72.495   -26.404    81.293   -36.933
  17      11.099    20.665   -31.764   -81.648    59.112   -53.339
  18      19.873    45.021   -64.894   -94.849   -36.198    34.316
  19      20.215    44.724   -64.938   -94.919   -36.119    34.021
  20      11.734    20.641   -32.375   -81.761    59.093   -52.660
  21      17.138   -21.524     4.386   -27.085   -16.440    -3.336
  22      31.000   -25.048    -5.952   -24.555    25.043    -2.316
  23     -30.920   -34.157    65.077    45.669   -10.122    -0.623
  24     -31.127   -33.991    65.118    45.522    -9.242    -1.481
  25     -99.183    60.211    38.972    36.796   -67.815    20.320
  26     -77.267    70.139     7.128    20.545    55.889   -39.825
  27      41.534    86.516  -128.050    18.831    -2.968    17.774
  28      20.399    45.752   -66.152    -1.495   -14.794   -23.307
  29      20.325    45.542   -65.866    -1.584   -14.552   -22.292
  30      40.925    86.558  -127.483    18.690    -3.107    17.387
```

At O2, atom 6 of the table, the tensor's principal values are 7.54, 88.32 and -95.86 V/Å². As 1 V/Å² is 10²⁰ V/m², Vzz = -9.586×10²¹ V/m², and η = |0.754 − (8.832)|/9.586 = 0.84. Its coupling is C_Q = eQVzz/h = 0.02418 × (-25.6) × (-9.586) = 5.934 MHz.

| Site | Atoms | Vzz (10²¹ V/m²) | η |
| --- | --- | --- | --- |
| B1 | 1 | -0.835 ± 0.024 | 0.08 ± 0.01 |
| B2 | 1 | -0.743 ± 0.025 | 0.34 ± 0.01 |
| B3 | 1 | -0.741 ± 0.025 | 0.34 ± 0.01 |
| B4 | 1 | -0.834 ± 0.024 | 0.08 ± 0.01 |
| O1 | 1 | -9.578 ± 0.135 | 0.84 ± 0.07 |
| O2 | 1 | -9.586 ± 0.131 | 0.84 ± 0.07 |
| F1 | 1 | +14.398 ± 0.124 | 0.28 ± 0.02 |
| F2 | 1 | +14.806 ± 0.145 | 0.27 ± 0.02 |
| F3 | 1 | +14.825 ± 0.147 | 0.27 ± 0.02 |
| F4 | 1 | +14.404 ± 0.125 | 0.27 ± 0.02 |
| F5 | 1 | +5.582 ± 0.559 | 0.41 ± <0.01 |
| F6 | 1 | -4.269 ± 0.464 | 0.92 ± <0.01 |
| F7 | 1 | +13.198 ± 0.002 | 0.06 ± 0.01 |
| F8 | 1 | +13.499 ± 0.027 | 0.10 ± <0.01 |
| F9 | 1 | +13.478 ± 0.017 | 0.10 ± 0.01 |
| F10 | 1 | +13.161 ± 0.007 | 0.07 ± 0.01 |
| F11 | 1 | +13.574 ± 0.035 | 0.09 ± <0.01 |
| F12 | 1 | +14.152 ± 0.136 | 0.13 ± 0.01 |
| F13 | 1 | +14.144 ± 0.135 | 0.13 ± 0.01 |
| F14 | 1 | +13.553 ± 0.030 | 0.10 ± <0.01 |
| F15 | 1 | -4.282 ± 0.460 | 0.92 ± <0.01 |
| F16 | 1 | +5.632 ± 0.561 | 0.43 ± <0.01 |
| Ag1 | 1 | -6.542 ± 1.312 | 0.75 ± 0.06 |
| Ag2 | 1 | -6.515 ± 1.316 | 0.75 ± 0.06 |
| Ag3 | 1 | -11.298 ± 2.282 | 0.07 ± <0.01 |
| Ag4 | 1 | -9.395 ± 1.850 | 0.65 ± 0.06 |
| Ag5 | 1 | -11.005 ± 1.958 | 0.53 ± 0.08 |
| Ag6 | 1 | -6.218 ± 1.098 | 0.42 ± 0.04 |
| Ag7 | 1 | -6.166 ± 1.080 | 0.42 ± 0.04 |
| Ag8 | 1 | -10.968 ± 1.934 | 0.54 ± 0.08 |

| Site | Nucleus | C_Q (MHz) | Lines with no applied or hyperfine field (MHz) |
| --- | --- | --- | --- |
| B1 | ¹¹B | -0.819 ± 0.024 | 0.410 |
| B2 | ¹¹B | -0.729 ± 0.025 | 0.372 |
| B3 | ¹¹B | -0.727 ± 0.025 | 0.371 |
| B4 | ¹¹B | -0.819 ± 0.024 | 0.410 |
| O1 | ¹⁷O | +5.93 ± 0.08 | 1.41, 1.61 |
| O2 | ¹⁷O | +5.93 ± 0.08 | 1.41, 1.61 |

## AgBF4, a competing phase

Within 0.02 Å its space group is Pnma, and its cell of 24 atoms has these vectors in Å, which fix x, y and z: a₁ = (0.0000, 5.1868, 0.0000); a₂ = (0.0000, 0.0000, 6.6298); a₃ = (7.9556, 0.0000, 0.0000). Each atom's number in VASP's tables for this cell (a supercell has its own), its site and its fractional coordinates are:

```
  1 B1    0.75000 0.68580 0.43075
  2 B1    0.25000 0.31420 0.56925
  3 B1    0.25000 0.18580 0.06925
  4 B1    0.75000 0.81420 0.93075
  5 F1    0.75000 0.91619 0.08313
  6 F1    0.25000 0.08381 0.91687
  7 F1    0.25000 0.41619 0.41687
  8 F1    0.75000 0.58381 0.58313
  9 F2    0.75000 0.94798 0.79544
 10 F2    0.25000 0.05202 0.20456
 11 F2    0.25000 0.44798 0.70456
 12 F2    0.75000 0.55202 0.29544
 13 F3    0.52950 0.68967 0.92002
 14 F3    0.02949 0.31033 0.07998
 15 F3    0.47050 0.18967 0.57998
 16 F3    0.97050 0.81033 0.42002
 17 F3    0.47050 0.31033 0.07998
 18 F3    0.97050 0.68967 0.92002
 19 F3    0.52950 0.81033 0.42002
 20 F3    0.02949 0.18967 0.57998
 21 Ag1   0.25000 0.66798 0.17725
 22 Ag1   0.75000 0.33202 0.82275
 23 Ag1   0.75000 0.16798 0.32275
 24 Ag1   0.25000 0.83202 0.67725
```

| Site | Atoms in the cell | Neighbours (within 1.2 times either atom's nearest, as they are or scaled by covalent radii, with no atom but hydrogen between; a cation among anions lists only those) |
| --- | --- | --- |
| B1 | 4 | 4 F at 1.39–1.41 Å |
| F1 | 4 | 1 B at 1.39 Å; 1 Ag at 2.53 Å |
| F2 | 4 | 1 B at 1.39 Å; 3 Ag at 2.56–2.86 Å |
| F3 | 8 | 1 B at 1.41 Å; 3 Ag at 2.51–2.74 Å |
| Ag1 | 4 | 10 F at 2.51–2.86 Å |

The main run is in r²SCAN, on a 5×4×3 mesh of k-points. Its settings, its last cycles and its gradients are:

```
ENCUT = 600
LASPH = True
EDIFF = 4.8e-06
ISMEAR = 0
SIGMA = 0.03
METAGGA = R2SCAN
LEFG = True

       N       E                     dE             d eps       ncg     rms          rms(c)
DAV:   6    -0.216493553292E+03    0.10919E-04   -0.10620E-04  6768   0.119E-01    0.250E-02
DAV:   7    -0.216493567988E+03   -0.14696E-04   -0.95609E-05  5608   0.717E-02    0.146E-02
DAV:   8    -0.216493570569E+03   -0.25807E-05   -0.12030E-05  3672   0.505E-02
   1 F= -.21649357E+03 E0= -.21649357E+03  d E =-.223089E-82

Electric field gradients (V/A^2)
---------------------------------------------------------------------
 ion       V_xx      V_yy      V_zz      V_xy      V_xz      V_yz
---------------------------------------------------------------------
   1      -1.672     1.565     0.108    -0.000    -0.122    -0.000
   2      -1.672     1.565     0.108    -0.000    -0.122     0.000
   3      -1.672     1.565     0.108    -0.000     0.122    -0.000
   4      -1.672     1.565     0.108    -0.000     0.122     0.000
   5      98.166   -78.196   -19.970     0.000   101.951     0.000
   6      98.166   -78.196   -19.970     0.000   101.951    -0.000
   7      98.166   -78.196   -19.970     0.000  -101.951     0.000
   8      98.166   -78.196   -19.970     0.000  -101.951    -0.000
   9      50.356   -74.574    24.218    -0.000  -102.613    -0.000
  10      50.356   -74.574    24.218     0.000  -102.613     0.000
  11      50.356   -74.574    24.218     0.000   102.613    -0.000
  12      50.356   -74.574    24.218     0.000   102.613     0.000
  13     -63.025    69.183    -6.158     5.385     5.125    95.624
  14     -63.025    69.183    -6.158    -5.385     5.125   -95.624
  15     -63.025    69.183    -6.158     5.385    -5.125   -95.624
  16     -63.025    69.183    -6.158    -5.385    -5.125    95.624
  17     -63.025    69.183    -6.158     5.385     5.125    95.624
  18     -63.025    69.183    -6.158    -5.385     5.125   -95.624
  19     -63.025    69.183    -6.158     5.385    -5.125   -95.624
  20     -63.025    69.183    -6.158    -5.385    -5.125    95.624
  21     -19.052    16.052     3.000    -0.000    -4.467     0.000
  22     -19.052    16.052     3.000    -0.000    -4.467    -0.000
  23     -19.052    16.052     3.000     0.000     4.467     0.000
  24     -19.052    16.052     3.000    -0.000     4.467     0.000
```

For an error bar it is repeated in LAK, on a 5×4×3 mesh of k-points. Its settings, its last cycles and its gradients are:

```
ENCUT = 600
LASPH = True
EDIFF = 4.8e-06
ISMEAR = 0
SIGMA = 0.03
METAGGA = LAK
LEFG = True

       N       E                     dE             d eps       ncg     rms          rms(c)
DAV:   8     0.333810859899E+01   -0.12980E-04   -0.10066E-05  3496   0.341E-02    0.408E-03
DAV:   9     0.333809673291E+01   -0.11866E-04   -0.46873E-06  3168   0.167E-02    0.191E-03
DAV:  10     0.333809434922E+01   -0.23837E-05   -0.16865E-06  3088   0.159E-02
   1 F= 0.33380943E+01 E0= 0.33380943E+01  d E =-.100025E-11

Electric field gradients (V/A^2)
---------------------------------------------------------------------
 ion       V_xx      V_yy      V_zz      V_xy      V_xz      V_yz
---------------------------------------------------------------------
   1      -1.661     1.552     0.109    -0.000    -0.126    -0.000
   2      -1.661     1.552     0.109    -0.000    -0.126     0.000
   3      -1.661     1.552     0.109    -0.000     0.126    -0.000
   4      -1.661     1.552     0.109    -0.000     0.126     0.000
   5      96.883   -76.798   -20.085     0.000   100.016     0.000
   6      96.883   -76.798   -20.085     0.000   100.016    -0.000
   7      96.883   -76.798   -20.085    -0.000  -100.016     0.000
   8      96.883   -76.798   -20.085     0.000  -100.016    -0.000
   9      51.278   -74.164    22.886    -0.000  -101.860    -0.000
  10      51.278   -74.164    22.886     0.000  -101.860     0.000
  11      51.278   -74.164    22.886    -0.000   101.860    -0.000
  12      51.278   -74.164    22.886     0.000   101.860     0.000
  13     -63.353    68.589    -5.236     5.811     5.399    95.459
  14     -63.353    68.589    -5.236    -5.811     5.399   -95.459
  15     -63.353    68.589    -5.236     5.811    -5.399   -95.459
  16     -63.353    68.589    -5.236    -5.811    -5.399    95.459
  17     -63.353    68.589    -5.236     5.811     5.399    95.459
  18     -63.353    68.589    -5.236    -5.811     5.399   -95.459
  19     -63.353    68.589    -5.236     5.811    -5.399   -95.459
  20     -63.353    68.589    -5.236    -5.811    -5.399    95.459
  21     -21.826    18.147     3.679    -0.000    -5.513     0.000
  22     -21.826    18.147     3.679    -0.000    -5.513    -0.000
  23     -21.826    18.147     3.679    -0.000     5.513     0.000
  24     -21.826    18.147     3.679    -0.000     5.513     0.000
```

At B1, atom 1 of the table, the tensor's principal values are 0.12, 1.56 and -1.68 V/Å². As 1 V/Å² is 10²⁰ V/m², Vzz = -0.168×10²¹ V/m², and η = |0.012 − (0.156)|/0.168 = 0.86. Its coupling is C_Q = eQVzz/h = 0.02418 × (40.59) × (-0.168) = -0.165 MHz.

| Site | Atoms | Vzz (10²¹ V/m²) | η |
| --- | --- | --- | --- |
| B1 | 4 | -0.168 ± 0.001 | 0.86 ± <0.01 |
| F1 | 4 | +15.692 ± 0.267 | 0.00 ± <0.01 |
| F2 | 4 | +14.073 ± 0.080 | 0.06 ± <0.01 |
| F3 | 8 | +13.456 ± 0.023 | 0.06 ± 0.01 |
| Ag1 | 4 | -1.992 ± 0.304 | 0.61 ± 0.03 |

| Site | Nucleus | C_Q (MHz) | Lines with no applied or hyperfine field (MHz) |
| --- | --- | --- | --- |
| B1 | ¹¹B | -0.165 ± 0.001 | 0.092 |

## Ag2O, a competing phase

Within 0.02 Å its space group is Pn-3m, and its cell of 6 atoms has these vectors in Å, which fix x, y and z: a₁ = (4.7307, 0.0000, 0.0000); a₂ = (0.0000, 4.7307, 0.0000); a₃ = (0.0000, 0.0000, 4.7307). Each atom's number in VASP's tables for this cell (a supercell has its own), its site and its fractional coordinates are:

```
  1 O1    0.00000 0.00000 0.00000
  2 O1    0.50000 0.50000 0.50000
  3 Ag1   0.25000 0.25000 0.75000
  4 Ag1   0.75000 0.25000 0.25000
  5 Ag1   0.25000 0.75000 0.25000
  6 Ag1   0.75000 0.75000 0.75000
```

| Site | Atoms in the cell | Neighbours (within 1.2 times either atom's nearest, as they are or scaled by covalent radii, with no atom but hydrogen between; a cation among anions lists only those) |
| --- | --- | --- |
| O1 | 2 | 4 Ag at 2.05 Å |
| Ag1 | 4 | 2 O at 2.05 Å |

The main run is in r²SCAN, on a 5×5×5 mesh of k-points. Its settings, its last cycles and its gradients are:

```
ENCUT = 600
LASPH = True
EDIFF = 1.2e-06
ISMEAR = 0
SIGMA = 0.03
METAGGA = R2SCAN
LEFG = True

       N       E                     dE             d eps       ncg     rms          rms(c)
DAV:   6    -0.900275670046E+02    0.28879E-04   -0.74983E-05  1600   0.133E-01    0.176E-02
DAV:   7    -0.900275830013E+02   -0.15997E-04   -0.25937E-05  1456   0.430E-02    0.674E-03
DAV:   8    -0.900275824956E+02    0.50570E-06   -0.23388E-06   912   0.240E-02
   1 F= -.90027582E+02 E0= -.90027582E+02  d E =-.207857E-11

Electric field gradients (V/A^2)
---------------------------------------------------------------------
 ion       V_xx      V_yy      V_zz      V_xy      V_xz      V_yz
---------------------------------------------------------------------
   1       0.000    -0.000    -0.000    -0.000     0.000    -0.000
   2      -0.000     0.000     0.000    -0.000    -0.000    -0.000
   3      -0.000    -0.000     0.000   -96.228    96.228    96.228
   4      -0.000    -0.000     0.000    96.228    96.228   -96.228
   5      -0.000    -0.000     0.000    96.228   -96.228    96.228
   6      -0.000    -0.000     0.000   -96.228   -96.228   -96.228
```

For an error bar it is repeated in LAK, on a 5×5×5 mesh of k-points. Its settings, its last cycles and its gradients are:

```
ENCUT = 600
LASPH = True
EDIFF = 1.2e-06
ISMEAR = 0
SIGMA = 0.03
METAGGA = LAK
LEFG = True

       N       E                     dE             d eps       ncg     rms          rms(c)
DAV:   8     0.105521316211E+03    0.17230E-05   -0.12514E-06   880   0.161E-02    0.257E-03
DAV:   9     0.105521318392E+03    0.21811E-05   -0.58986E-07   800   0.112E-02    0.806E-04
DAV:  10     0.105521318643E+03    0.25136E-06   -0.31462E-07   800   0.872E-03
   1 F= 0.10552132E+03 E0= 0.10552132E+03  d E =-.984084E-28

Electric field gradients (V/A^2)
---------------------------------------------------------------------
 ion       V_xx      V_yy      V_zz      V_xy      V_xz      V_yz
---------------------------------------------------------------------
   1       0.000    -0.000     0.000    -0.000     0.000    -0.000
   2       0.000    -0.000     0.000    -0.000    -0.000    -0.000
   3      -0.000    -0.000     0.000  -110.575   110.575   110.575
   4      -0.000     0.000     0.000   110.575   110.575  -110.575
   5      -0.000     0.000     0.000   110.575  -110.575   110.575
   6      -0.000     0.000     0.000  -110.575  -110.575  -110.575
```

At Ag1, atom 3 of the table, the tensor's principal values are 96.23, 96.23 and -192.46 V/Å². As 1 V/Å² is 10²⁰ V/m², Vzz = -19.246×10²¹ V/m², and η = |9.623 − (9.623)|/19.246 = 0.00.

| Site | Atoms | Vzz (10²¹ V/m²) | η |
| --- | --- | --- | --- |
| O1 | 2 | +0.000 ± <0.001 | none |
| Ag1 | 4 | -19.246 ± 2.869 | 0.00 ± <0.01 |

## Pictures

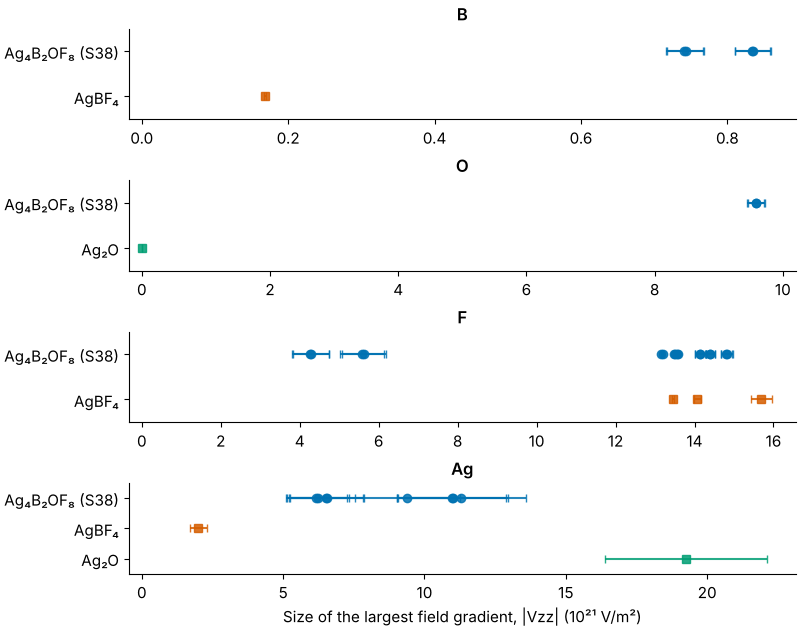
The size of the largest principal field gradient, |Vzz|, at each site of Ag4B2OF8 (S38), as circles, and of its competing phases, as squares, in VASP's r²SCAN. A bar is the change to LAK. Each element has its own scale.

## Wall times

Each is the whole time from the start to the converged result. Like runs can differ several times over from one machine to another.

```
VASP, r²SCAN, field gradients, Ag4B2OF8 (S38), 30 atoms, 600 eV, 4×4×3 k-points: 9.4 min on 16 virtual CPU cores (AMD EPYC)
VASP, LAK, field gradients, Ag4B2OF8 (S38), 30 atoms, 600 eV, 4×4×3 k-points: 8.0 min on 16 virtual CPU cores (AMD EPYC)
VASP, r²SCAN, field gradients, AgBF4, 24 atoms, 600 eV, 5×4×3 k-points: 3.4 min on 16 virtual CPU cores (AMD EPYC)
VASP, LAK, field gradients, AgBF4, 24 atoms, 600 eV, 5×4×3 k-points: 3.6 min on 16 virtual CPU cores (AMD EPYC)
VASP, r²SCAN, field gradients, Ag2O, 6 atoms, 600 eV, 5×5×5 k-points: 1.2 min on 16 virtual CPU cores (Intel(R) Xeon(R) Processor @ 2.80GHz)
VASP, LAK, field gradients, Ag2O, 6 atoms, 600 eV, 5×5×5 k-points: 1.0 min on 16 virtual CPU cores (AMD EPYC)
```

## Warnings and later runs

These are from the report's output for this calculation, and apply here too.

Warning: VASP freezes the atoms' inner shells, so their response is missing from its field gradients, and from their ±. In tests with a second program, our DFT code, freezing them usually left the gradients too small at Ag, and too large at B, often by more than such a ±. Any quadrupole coupling, splitting or resonance there would share that error.

Further known sources of error: the PAW files or their frozen cores.
